# Bound pairs of defects: Ag4B2OF8, polymorph S38

The nominal charges in Ag4B2OF8 are Ag +1, B +3, O -2 and F -1.

Defects of opposite charge attract, and two antisites that undo each other can sit side by side. So the cheapest neutral exchanges or pairs of vacancies were put in one cell and relaxed, the first on its chosen site and the second on the nearest site of its kind. A vacancy near its own interstitial wasn't tried. Such a pair may heal, but where it doesn't it can be much cheaper than the two apart. Such a cell is neutral, but its dipole still meets its images. That is taken away as for two point charges, of the size that the two have when apart, in the static permittivity, and half of it joins the error bar, taken at their nominal charges if those are larger.

The supercell of 90 atoms, the settings of VASP's r²SCAN+rVV10, the formation energy and the crystal's chemical potentials are those of the native point defects. There the perfect cell's energy was −944.5233 eV, and HSE06's band edges gave E_v = 1.473 eV and a gap of 2.76 eV.

## The Ag vacancy with the F vacancy

The two sites are 2.31 Å apart in the perfect crystal. VASP printed this energy after each step of the relaxation, in eV, and then these last iterations.

```
   1 F= -.91696104E+03 E0= -.91696104E+03  d E =-.695721E-35
   1 F= -.91669130E+03 E0= -.91669130E+03  d E =-.916691E+03
   2 F= -.91735895E+03 E0= -.91735895E+03  d E =-.917359E+03
   3 F= -.91727284E+03 E0= -.91727284E+03  d E =-.917273E+03
   4 F= -.91743844E+03 E0= -.91743844E+03  d E =-.917438E+03
   5 F= -.91737948E+03 E0= -.91737948E+03  d E =-.917379E+03
   6 F= -.91752052E+03 E0= -.91752052E+03  d E =-.917521E+03
   7 F= -.91749258E+03 E0= -.91749258E+03  d E =-.917493E+03
   8 F= -.91754909E+03 E0= -.91754909E+03  d E =-.917549E+03
   9 F= -.91755169E+03 E0= -.91755169E+03  d E =-.917552E+03
  10 F= -.91756860E+03 E0= -.91756860E+03  d E =-.917569E+03
  11 F= -.91757324E+03 E0= -.91757324E+03  d E =-.917573E+03
  12 F= -.91758495E+03 E0= -.91758495E+03  d E =-.917585E+03
  13 F= -.91758883E+03 E0= -.91758883E+03  d E =-.917589E+03
  14 F= -.91759795E+03 E0= -.91759795E+03  d E =-.917598E+03
  15 F= -.91760325E+03 E0= -.91760325E+03  d E =-.917603E+03
  16 F= -.91761147E+03 E0= -.91761147E+03  d E =-.917611E+03
  17 F= -.91761610E+03 E0= -.91761610E+03  d E =-.917616E+03
  18 F= -.91762214E+03 E0= -.91762214E+03  d E =-.917622E+03
  19 F= -.91762753E+03 E0= -.91762753E+03  d E =-.917628E+03
  20 F= -.91763101E+03 E0= -.91763101E+03  d E =-.917631E+03
  21 F= -.91763483E+03 E0= -.91763483E+03  d E =-.917635E+03
  22 F= -.91763631E+03 E0= -.91763631E+03  d E =-.917636E+03
  23 F= -.91763994E+03 E0= -.91763994E+03  d E =-.917640E+03
  24 F= -.91764173E+03 E0= -.91764173E+03  d E =-.917642E+03
  25 F= -.91764493E+03 E0= -.91764493E+03  d E =-.917645E+03
  26 F= -.91764682E+03 E0= -.91764682E+03  d E =-.917647E+03
  27 F= -.91764934E+03 E0= -.91764934E+03  d E =-.917649E+03
  28 F= -.91765088E+03 E0= -.91765088E+03  d E =-.917651E+03
  29 F= -.91765252E+03 E0= -.91765252E+03  d E =-.917653E+03
   1 F= -.91765348E+03 E0= -.91765348E+03  d E =-.125612E-29

       N       E                     dE             d eps       ncg     rms          rms(c)
...
DAV:   4    -0.917655800045E+03   -0.13465E-02   -0.19779E-01   704   0.118E+00    0.482E-01
DAV:   5    -0.917654810747E+03    0.98930E-03   -0.20197E-02   704   0.373E-01    0.368E-01
DAV:   6    -0.917653944647E+03    0.86610E-03   -0.16025E-02   696   0.427E-01    0.165E-01
DAV:   7    -0.917653637806E+03    0.30684E-03   -0.19282E-03   704   0.124E-01    0.118E-01
DAV:   8    -0.917653377179E+03    0.26063E-03   -0.27085E-03   720   0.220E-01    0.531E-02
DAV:   9    -0.917653476259E+03   -0.99080E-04   -0.11746E-03   616   0.840E-02
   1 F= -.91765348E+03 E0= -.91765348E+03  d E =-.125612E-29

  free  energy   TOTEN  =      -917.65347626 eV
  energy  without entropy=     -917.65347626  energy(sigma->0) =     -917.65347626
```

With the other k-point the same atoms gave this.

```
   1 F= -.91761769E+03 E0= -.91761769E+03  d E =-.492111E-36
```

Among the native defects, the two relaxed states gave these values.

| State | E_defect − E_perfect (eV) | Far atoms' constant (V) | E_corr (eV) | E_f against the pure elements, at E_F = 0 (eV) |
|---|---|---|---|---|
| Ag vacancy at −1 | 23.944 | 0.207 | 0.398 | 1.83 |
| F vacancy at +1 | 3.102 | 0.019 | 0.173 | 1.89 |

The pair's cell lies −917.6535 − (−944.5233) = 26.870 eV from the perfect one, and its largest force ended at 0.044 eV/Å. The relaxation and the second sampling of k took 64 min of wall time on 16 CPU cores. Far apart the two are cheapest at charges −1 and +1, where they cost (23.944) + (0.398) + (3.102) + (0.173) = 27.616 eV, counting each one's difference and its correction. Two such point charges attract by 0.508 eV among their images and by 0.495 eV alone, so +0.013 eV is added to the pair's cell. Their binding energy is 27.616 − (26.883) = 0.73 ± 0.07 eV, where a positive value means that they attract. The error bar covers the k-points, the corrections and the three relaxations, and leaves out strain between images and the functional. With the removed atoms returned to their reservoirs, the pair costs 0.78 eV when fixed by the rival phases.

## The F-on-O antisite with the O-on-F antisite

The two sites are 2.32 Å apart in the perfect crystal. VASP printed this energy after each step of the relaxation, in eV, and then these last iterations.

```
   1 F= -.94031556E+03 E0= -.94031556E+03  d E =-.777465E-30
   1 F= -.94199369E+03 E0= -.94199369E+03  d E =-.941994E+03
   2 F= -.94230633E+03 E0= -.94230633E+03  d E =-.942306E+03
   3 F= -.94257131E+03 E0= -.94257131E+03  d E =-.942571E+03
   4 F= -.94255312E+03 E0= -.94255312E+03  d E =-.942553E+03
   5 F= -.94282894E+03 E0= -.94282894E+03  d E =-.942829E+03
   6 F= -.94274057E+03 E0= -.94274057E+03  d E =-.942741E+03
   7 F= -.94299003E+03 E0= -.94299003E+03  d E =-.942990E+03
   8 F= -.94296982E+03 E0= -.94296982E+03  d E =-.942970E+03
   9 F= -.94305584E+03 E0= -.94305584E+03  d E =-.943056E+03
  10 F= -.94313206E+03 E0= -.94313206E+03  d E =-.943132E+03
  11 F= -.94314113E+03 E0= -.94314113E+03  d E =-.943141E+03
  12 F= -.94319153E+03 E0= -.94319153E+03  d E =-.943192E+03
  13 F= -.94318598E+03 E0= -.94318598E+03  d E =-.943186E+03
  14 F= -.94320977E+03 E0= -.94320977E+03  d E =-.943210E+03
  15 F= -.94318556E+03 E0= -.94318556E+03  d E =-.943186E+03
  16 F= -.94324171E+03 E0= -.94324171E+03  d E =-.943242E+03
  17 F= -.94323633E+03 E0= -.94323633E+03  d E =-.943236E+03
  18 F= -.94325417E+03 E0= -.94325417E+03  d E =-.943254E+03
  19 F= -.94324641E+03 E0= -.94324641E+03  d E =-.943246E+03
  20 F= -.94326195E+03 E0= -.94326195E+03  d E =-.943262E+03
  21 F= -.94325398E+03 E0= -.94325398E+03  d E =-.943254E+03
  22 F= -.94326538E+03 E0= -.94326538E+03  d E =-.943265E+03
  23 F= -.94325829E+03 E0= -.94325829E+03  d E =-.943258E+03
  24 F= -.94326707E+03 E0= -.94326707E+03  d E =-.943267E+03
  25 F= -.94326248E+03 E0= -.94326248E+03  d E =-.943262E+03
  26 F= -.94326850E+03 E0= -.94326850E+03  d E =-.943268E+03
   1 F= -.94326642E+03 E0= -.94326642E+03  d E =-.106460E-24

       N       E                     dE             d eps       ncg     rms          rms(c)
...
DAV:   4    -0.943268747204E+03    0.85952E-02   -0.18516E-01   776   0.132E+00    0.422E-01
DAV:   5    -0.943268156743E+03    0.59046E-03   -0.27264E-02   720   0.431E-01    0.334E-01
DAV:   6    -0.943267126936E+03    0.10298E-02   -0.20647E-02   712   0.472E-01    0.168E-01
DAV:   7    -0.943266678278E+03    0.44866E-03   -0.26774E-03   712   0.146E-01    0.117E-01
DAV:   8    -0.943266439537E+03    0.23874E-03   -0.47045E-03   720   0.276E-01    0.891E-02
DAV:   9    -0.943266421163E+03    0.18374E-04   -0.11743E-03   608   0.915E-02
   1 F= -.94326642E+03 E0= -.94326642E+03  d E =-.106460E-24

  free  energy   TOTEN  =      -943.26642116 eV
  energy  without entropy=     -943.26642116  energy(sigma->0) =     -943.26642116
```

With the other k-point the same atoms gave this.

```
   1 F= -.94323486E+03 E0= -.94323486E+03  d E =-.169212E-26
```

Among the native defects, the two relaxed states gave these values.

| State | E_defect − E_perfect (eV) | Far atoms' constant (V) | E_corr (eV) | E_f against the pure elements, at E_F = 0 (eV) |
|---|---|---|---|---|
| F-on-O antisite at +1 | −0.004 | −0.003 | 0.194 | −1.16 |
| O-on-F antisite at −1 | 1.847 | −0.025 | 0.166 | 3.36 |

The pair's cell lies −943.2664 − (−944.5233) = 1.257 eV from the perfect one, and its largest force ended at 0.136 eV/Å. The relaxation and the second sampling of k took 33 min of wall time on 16 CPU cores. Far apart the two are cheapest at charges +1 and −1, where they cost (−0.004) + (0.194) + (1.847) + (0.166) = 2.204 eV, counting each one's difference and its correction. Two such point charges attract by 0.897 eV among their images and by 0.887 eV alone, so +0.010 eV is added to the pair's cell. Their binding energy is 2.204 − (1.267) = 0.94 ± 0.08 eV, where a positive value means that they attract. The error bar covers the k-points, the corrections and the three relaxations, and leaves out strain between images and the functional. An exchange adds and removes nothing, so the pair costs 1.27 eV under any conditions.

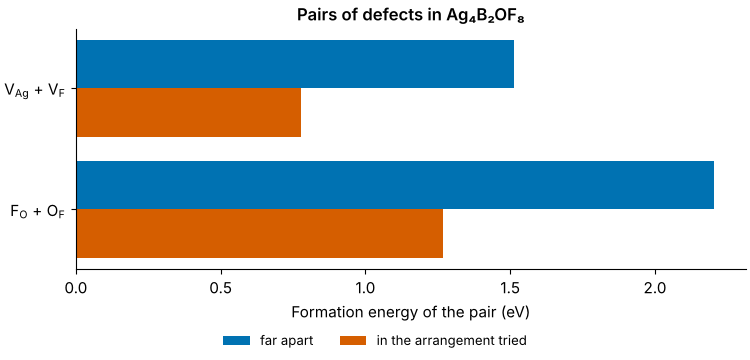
Each neutral pair's formation energy with its two defects far apart, and with the second on the nearest site of its kind to the first one's chosen site, which needn't be the closest pair in the crystal. The difference is their binding energy. A subscript is the site.

One arrangement of each pair was tried: the first defect on its chosen site, and the second on the nearest to that, which needn't be its own best. Another may bind more strongly.
